# Photoelasticity: CsZnCuF4, polymorph S1

The nominal charges in CsZnCuF4 are Cs +1, Zn +2, Cu +1 and F -1.

The modes are from r²SCAN+rVV10, and the response to a field from r²SCAN, in our DFT code.

A strain changes the refractive indices. The photoelastic tensor p is the slope of the inverse of ε∞ against the strain.

The relaxed cell was strained in each of the six ways, in both senses, with the atoms held at their fractional places. The stress in GPa, positive in tension, and the forces in eV/Å are from r²SCAN+rVV10 on a mesh of 6×5×4 k-points. ε∞ is from r²SCAN on a mesh of 4×4×3. That was only the starting mesh: at a gap of 1.79 eV our DFT code was left to choose the final one, which needn't settle ε∞ itself, and a finer start needn't end on a finer mesh. Shears are engineering strains, and tensors are listed as xx, yy, zz, yz, xz and xy. Our DFT code returned:

```
strain xx +1%
stress 0.9023 0.4199 0.4099 -0.0061 0.0000 0.0000
ε∞ 2.918780 2.659106 2.725423 0.106862 0.000087 0.000067
F1 -0.00004 0.03353 0.00803
F2 0.04971 -0.01091 0.02085
F3 0.00005 -0.04093 -0.01055
F4 -0.00005 0.04093 0.01055
F5 -0.06733 0.00495 -0.02424
F6 -0.06741 -0.00505 0.02419
F7 0.06733 -0.00495 0.02424
F8 0.06741 0.00505 -0.02419
F9 0.00013 -0.05486 -0.04772
F10 -0.00013 0.05486 0.04772
F11 -0.04973 -0.01091 0.02083
F12 -0.04971 0.01091 -0.02085
F13 0.04973 0.01091 -0.02083
F14 0.00009 -0.05549 -0.03875
F15 -0.00009 0.05549 0.03875
F16 0.00004 -0.03353 -0.00803
Cu1 0.00000 0.00000 0.00000
Cu2 0.00000 0.00000 0.00000
Cu3 -0.00002 0.00695 0.00384
Cu4 0.00002 -0.00695 -0.00384
Zn1 0.00000 0.00000 0.00000
Zn2 0.00000 0.00000 0.00000
Zn3 0.00007 0.02213 -0.05432
Zn4 -0.00007 -0.02213 0.05432
Cs1 0.00004 -0.02096 -0.00779
Cs2 -0.00004 0.02096 0.00779
Cs3 0.00004 -0.02681 0.00141
Cs4 -0.00004 0.02681 -0.00141

strain xx -1%
stress -0.9692 -0.4573 -0.4375 0.0107 0.0000 0.0000
ε∞ 2.956216 2.685827 2.750306 0.108698 0.000111 0.000061
F1 0.00003 -0.03262 -0.00706
F2 -0.05242 0.01222 -0.02246
F3 -0.00005 0.04032 0.01110
F4 0.00005 -0.04032 -0.01110
F5 0.07159 -0.00764 0.02963
F6 0.07168 0.00776 -0.02958
F7 -0.07159 0.00764 -0.02963
F8 -0.07168 -0.00776 0.02958
F9 -0.00015 0.05968 0.05347
F10 0.00015 -0.05968 -0.05347
F11 0.05245 0.01224 -0.02244
F12 0.05242 -0.01222 0.02246
F13 -0.05245 -0.01224 0.02244
F14 -0.00011 0.06105 0.04247
F15 0.00011 -0.06105 -0.04247
F16 -0.00003 0.03262 0.00706
Cu1 0.00000 0.00000 0.00000
Cu2 0.00000 0.00000 0.00000
Cu3 0.00002 -0.00811 -0.00532
Cu4 -0.00002 0.00811 0.00532
Zn1 0.00000 0.00000 0.00000
Zn2 0.00000 0.00000 0.00000
Zn3 -0.00008 -0.02369 0.05883
Zn4 0.00008 0.02369 -0.05883
Cs1 -0.00004 0.02175 0.00836
Cs2 0.00004 -0.02175 -0.00836
Cs3 -0.00004 0.02810 -0.00036
Cs4 0.00004 -0.02810 0.00036

strain yy +1%
stress 0.4263 1.6344 0.6159 -0.3333 0.0000 -0.0001
ε∞ 2.925617 2.667390 2.729410 0.104789 0.000090 0.000091
F1 0.00001 -0.11462 0.07841
F2 0.00480 0.13678 -0.06668
F3 -0.00001 0.08722 -0.08290
F4 0.00001 -0.08722 0.08290
F5 -0.00447 -0.00653 0.01544
F6 -0.00448 0.00653 -0.01542
F7 0.00447 0.00653 -0.01544
F8 0.00448 -0.00653 0.01542
F9 0.00000 -0.02539 -0.02628
F10 0.00000 0.02539 0.02628
F11 -0.00486 0.13678 -0.06670
F12 -0.00480 -0.13678 0.06668
F13 0.00486 -0.13678 0.06670
F14 0.00000 -0.05134 -0.00650
F15 0.00000 0.05134 0.00650
F16 -0.00001 0.11462 -0.07841
Cu1 0.00000 0.00000 0.00000
Cu2 0.00000 0.00000 0.00000
Cu3 -0.00001 0.01482 0.02296
Cu4 0.00001 -0.01482 -0.02296
Zn1 0.00000 0.00000 0.00000
Zn2 0.00000 0.00000 0.00000
Zn3 0.00003 -0.02629 -0.00219
Zn4 -0.00003 0.02629 0.00219
Cs1 -0.00001 -0.02436 0.00635
Cs2 0.00001 0.02436 -0.00635
Cs3 -0.00002 -0.01450 0.00005
Cs4 0.00002 0.01450 -0.00005

strain yy -1%
stress -0.4508 -1.7787 -0.6653 0.3719 0.0000 0.0002
ε∞ 2.949257 2.677584 2.746338 0.110814 0.000101 0.000069
F1 -0.00001 0.12596 -0.08809
F2 -0.00318 -0.14862 0.07549
F3 0.00000 -0.09281 0.09504
F4 0.00000 0.09281 -0.09504
F5 0.00276 0.00505 -0.01635
F6 0.00277 -0.00506 0.01632
F7 -0.00276 -0.00505 0.01635
F8 -0.00277 0.00506 -0.01632
F9 0.00001 0.01942 0.02700
F10 -0.00001 -0.01942 -0.02700
F11 0.00325 -0.14863 0.07551
F12 0.00318 0.14862 -0.07549
F13 -0.00325 0.14863 -0.07551
F14 0.00000 0.05207 0.00739
F15 0.00000 -0.05207 -0.00739
F16 0.00001 -0.12596 0.08809
Cu1 0.00000 0.00000 0.00000
Cu2 0.00000 0.00000 0.00000
Cu3 0.00002 -0.01749 -0.02504
Cu4 -0.00002 0.01749 0.02504
Zn1 0.00000 0.00000 0.00000
Zn2 0.00000 0.00000 0.00000
Zn3 -0.00004 0.03009 0.00263
Zn4 0.00004 -0.03009 -0.00263
Cs1 0.00001 0.02602 -0.00689
Cs2 -0.00001 -0.02602 0.00689
Cs3 0.00003 0.01291 -0.00086
Cs4 -0.00003 -0.01291 0.00086

strain zz +1%
stress 0.4112 0.6149 0.9454 -0.2048 0.0000 0.0000
ε∞ 2.921484 2.661130 2.726260 0.106412 0.000064 0.000054
F1 0.00000 -0.01107 0.01824
F2 0.02571 0.03719 0.00496
F3 0.00001 0.02985 -0.05987
F4 -0.00001 -0.02985 0.05987
F5 -0.04154 -0.02428 -0.00725
F6 -0.04150 0.02428 0.00714
F7 0.04154 0.02428 0.00725
F8 0.04150 -0.02428 -0.00714
F9 0.00000 -0.04732 -0.03442
F10 0.00000 0.04732 0.03442
F11 -0.02573 0.03712 0.00491
F12 -0.02571 -0.03719 -0.00496
F13 0.02573 -0.03712 -0.00491
F14 0.00001 -0.02935 -0.02729
F15 -0.00001 0.02935 0.02729
F16 0.00000 0.01107 -0.01824
Cu1 0.00000 0.00000 0.00000
Cu2 0.00000 0.00000 0.00000
Cu3 -0.00002 -0.00392 0.03442
Cu4 0.00002 0.00392 -0.03442
Zn1 0.00000 0.00000 0.00000
Zn2 0.00000 0.00000 0.00000
Zn3 -0.00005 0.00612 -0.03846
Zn4 0.00005 -0.00612 0.03846
Cs1 0.00001 -0.00995 -0.01224
Cs2 -0.00001 0.00995 0.01224
Cs3 -0.00001 -0.00783 0.01145
Cs4 0.00001 0.00783 -0.01145

strain zz -1%
stress -0.4361 -0.6658 -1.0041 0.2272 -0.0001 0.0000
ε∞ 2.953156 2.683565 2.749300 0.109066 0.000094 0.000058
F1 0.00000 0.01117 -0.01476
F2 -0.02746 -0.03684 -0.00615
F3 -0.00001 -0.03124 0.06096
F4 0.00001 0.03124 -0.06096
F5 0.04274 0.02692 0.00615
F6 0.04269 -0.02692 -0.00603
F7 -0.04274 -0.02692 -0.00615
F8 -0.04269 0.02692 0.00603
F9 0.00001 0.04878 0.03197
F10 -0.00001 -0.04878 -0.03197
F11 0.02748 -0.03677 -0.00609
F12 0.02746 0.03684 0.00615
F13 -0.02748 0.03677 0.00609
F14 -0.00001 0.02870 0.02373
F15 0.00001 -0.02870 -0.02373
F16 0.00000 -0.01117 0.01476
Cu1 0.00000 0.00000 0.00000
Cu2 0.00000 0.00000 0.00000
Cu3 0.00002 0.00204 -0.03919
Cu4 -0.00002 -0.00204 0.03919
Zn1 0.00000 0.00000 0.00000
Zn2 0.00000 0.00000 0.00000
Zn3 0.00006 -0.00586 0.03732
Zn4 -0.00006 0.00586 -0.03732
Cs1 -0.00001 0.00988 0.01330
Cs2 0.00001 -0.00988 -0.01330
Cs3 0.00001 0.00841 -0.01245
Cs4 -0.00001 -0.00841 0.01245

strain yz +2%
stress -0.0286 -0.7594 -0.4595 0.8904 0.0001 0.0001
ε∞ 2.931144 2.662860 2.735033 0.109555 0.000078 0.000051
F1 -0.00003 0.14134 -0.01924
F2 0.02033 -0.17051 0.07539
F3 0.00002 -0.16440 0.04431
F4 -0.00002 0.16440 -0.04431
F5 0.03580 0.03926 -0.06662
F6 0.03578 -0.03919 0.06665
F7 -0.03580 -0.03926 0.06662
F8 -0.03578 0.03919 -0.06665
F9 -0.00003 -0.01849 -0.06548
F10 0.00003 0.01849 0.06548
F11 -0.02028 -0.17055 0.07531
F12 -0.02033 0.17051 -0.07539
F13 0.02028 0.17055 -0.07531
F14 -0.00001 -0.02975 -0.04672
F15 0.00001 0.02975 0.04672
F16 0.00003 -0.14134 0.01924
Cu1 0.00000 0.00000 0.00000
Cu2 0.00000 0.00000 0.00000
Cu3 0.00000 0.02406 -0.00554
Cu4 0.00000 -0.02406 0.00554
Zn1 0.00000 0.00000 0.00000
Zn2 0.00000 0.00000 0.00000
Zn3 -0.00003 -0.00833 0.00617
Zn4 0.00003 0.00833 -0.00617
Cs1 -0.00002 0.01228 -0.01896
Cs2 0.00002 -0.01228 0.01896
Cs3 -0.00004 0.00672 -0.00342
Cs4 0.00004 -0.00672 0.00342

strain yz -2%
stress 0.0047 0.6509 0.4041 -0.8603 -0.0001 -0.0001
ε∞ 2.944145 2.682497 2.740751 0.105633 0.000093 0.000061
F1 0.00003 -0.13326 0.01688
F2 -0.02083 0.15391 -0.06903
F3 -0.00001 0.15052 -0.03531
F4 0.00001 -0.15052 0.03531
F5 -0.03571 -0.03231 0.06301
F6 -0.03569 0.03224 -0.06305
F7 0.03571 0.03231 -0.06301
F8 0.03569 -0.03224 0.06305
F9 0.00003 0.02278 0.06898
F10 -0.00003 -0.02278 -0.06898
F11 0.02078 0.15396 -0.06896
F12 0.02083 -0.15391 0.06903
F13 -0.02078 -0.15396 0.06896
F14 0.00001 0.03164 0.05006
F15 -0.00001 -0.03164 -0.05006
F16 -0.00003 0.13326 -0.01688
Cu1 0.00000 0.00000 0.00000
Cu2 0.00000 0.00000 0.00000
Cu3 0.00000 -0.02043 0.00029
Cu4 0.00000 0.02043 -0.00029
Zn1 0.00000 0.00000 0.00000
Zn2 0.00000 0.00000 0.00000
Zn3 0.00002 0.00996 -0.00651
Zn4 -0.00002 -0.00996 0.00651
Cs1 0.00002 -0.01216 0.01876
Cs2 -0.00002 0.01216 -0.01876
Cs3 0.00004 -0.00433 0.00357
Cs4 -0.00004 0.00433 -0.00357

strain xz +2%
stress -0.0216 -0.0193 -0.0236 0.0022 0.4797 0.0090
ε∞ 2.937145 2.672373 2.737744 0.107785 0.000317 0.000127
F1 0.00780 -0.00118 -0.00006
F2 0.01568 0.04248 0.01924
F3 -0.01475 0.00161 0.00189
F4 0.01475 -0.00161 -0.00189
F5 -0.05739 0.03070 -0.04568
F6 0.06632 0.03305 -0.05411
F7 0.05739 -0.03070 0.04568
F8 -0.06632 -0.03305 0.05411
F9 -0.07410 0.00168 0.00347
F10 0.07410 -0.00168 -0.00347
F11 0.02102 -0.03982 -0.02306
F12 -0.01568 -0.04248 -0.01924
F13 -0.02102 0.03982 0.02306
F14 -0.03083 0.00105 0.00196
F15 0.03083 -0.00105 -0.00196
F16 -0.00780 0.00118 0.00006
Cu1 0.00000 0.00000 0.00000
Cu2 0.00000 0.00000 0.00000
Cu3 0.00556 -0.00012 -0.00080
Cu4 -0.00556 0.00012 0.00080
Zn1 0.00000 0.00000 0.00000
Zn2 0.00000 0.00000 0.00000
Zn3 -0.11750 -0.00155 0.00418
Zn4 0.11750 0.00155 -0.00418
Cs1 -0.01137 0.00075 0.00051
Cs2 0.01137 -0.00075 -0.00051
Cs3 -0.00332 0.00020 -0.00057
Cs4 0.00332 -0.00020 0.00057

strain xz -2%
stress -0.0217 -0.0194 -0.0238 0.0021 -0.4797 -0.0090
ε∞ 2.937086 2.672297 2.737693 0.107764 -0.000150 0.000004
F1 -0.00780 -0.00117 -0.00006
F2 -0.02100 -0.03987 -0.02306
F3 0.01474 0.00166 0.00182
F4 -0.01474 -0.00166 -0.00182
F5 0.06639 -0.03304 0.05420
F6 -0.05733 -0.03071 0.04563
F7 -0.06639 0.03304 -0.05420
F8 0.05733 0.03071 -0.04563
F9 0.07409 0.00175 0.00355
F10 -0.07409 -0.00175 -0.00355
F11 -0.01570 0.04244 0.01925
F12 0.02100 0.03987 0.02306
F13 0.01570 -0.04244 -0.01925
F14 0.03083 0.00112 0.00199
F15 -0.03083 -0.00112 -0.00199
F16 0.00780 0.00117 0.00006
Cu1 0.00000 0.00000 0.00000
Cu2 0.00000 0.00000 0.00000
Cu3 -0.00556 -0.00013 -0.00073
Cu4 0.00556 0.00013 0.00073
Zn1 0.00000 0.00000 0.00000
Zn2 0.00000 0.00000 0.00000
Zn3 0.11751 -0.00149 0.00437
Zn4 -0.11751 0.00149 -0.00437
Cs1 0.01137 0.00080 0.00050
Cs2 -0.01137 -0.00080 -0.00050
Cs3 0.00332 0.00026 -0.00054
Cs4 -0.00332 -0.00026 0.00054

strain xy +2%
stress -0.0149 -0.0242 -0.0103 0.0005 0.0093 0.4754
ε∞ 2.937087 2.672568 2.737759 0.107692 -0.001513 -0.002498
F1 0.02363 -0.00067 0.00073
F2 -0.01945 -0.01044 0.02149
F3 -0.03994 0.00143 0.00020
F4 0.03994 -0.00143 -0.00020
F5 0.02352 0.01010 0.02982
F6 -0.02626 0.01159 0.02939
F7 -0.02352 -0.01010 -0.02982
F8 0.02626 -0.01159 -0.02939
F9 -0.07317 0.00330 0.00206
F10 0.07317 -0.00330 -0.00206
F11 -0.01956 0.01402 -0.02242
F12 0.01945 0.01044 -0.02149
F13 0.01956 -0.01402 0.02242
F14 -0.06524 0.00416 0.00149
F15 0.06524 -0.00416 -0.00149
F16 -0.02363 0.00067 -0.00073
Cu1 0.00000 0.00000 0.00000
Cu2 0.00000 0.00000 0.00000
Cu3 0.01421 -0.00049 -0.00089
Cu4 -0.01421 0.00049 0.00089
Zn1 0.00000 0.00000 0.00000
Zn2 0.00000 0.00000 0.00000
Zn3 0.04541 0.00044 0.00010
Zn4 -0.04541 -0.00044 -0.00010
Cs1 -0.03484 0.00193 -0.00001
Cs2 0.03484 -0.00193 0.00001
Cs3 -0.06352 0.00449 0.00124
Cs4 0.06352 -0.00449 -0.00124

strain xy -2%
stress -0.0149 -0.0236 -0.0105 0.0003 -0.0093 -0.4754
ε∞ 2.937016 2.672572 2.737742 0.107684 0.001708 0.002646
F1 -0.02363 -0.00080 0.00082
F2 0.01952 0.01412 -0.02247
F3 0.03994 0.00151 0.00016
F4 -0.03994 -0.00151 -0.00016
F5 -0.02606 -0.01159 -0.02943
F6 0.02374 -0.01010 -0.02980
F7 0.02606 0.01159 0.02943
F8 -0.02374 0.01010 0.02980
F9 0.07316 0.00341 0.00211
F10 -0.07316 -0.00341 -0.00211
F11 0.01949 -0.01034 0.02143
F12 -0.01952 -0.01412 0.02247
F13 -0.01949 0.01034 -0.02143
F14 0.06524 0.00420 0.00157
F15 -0.06524 -0.00420 -0.00157
F16 0.02363 0.00080 -0.00082
Cu1 0.00000 0.00000 0.00000
Cu2 0.00000 0.00000 0.00000
Cu3 -0.01421 -0.00046 -0.00087
Cu4 0.01421 0.00046 0.00087
Zn1 0.00000 0.00000 0.00000
Zn2 0.00000 0.00000 0.00000
Zn3 -0.04541 0.00029 0.00015
Zn4 0.04541 -0.00029 -0.00015
Cs1 0.03484 0.00197 0.00004
Cs2 -0.03484 -0.00197 -0.00004
Cs3 0.06351 0.00458 0.00131
Cs4 -0.06351 -0.00458 -0.00131
```

For the strain xx, ε∞ xx has the slope (2.918780 − 2.956216)/0.02 = -1.8718. The slope of the inverse is −ε∞⁻¹ (slope) ε∞⁻¹. Here and for the indices, ε∞ is the unstrained one of the permittivity's run, from a mesh of 4×4×3, whose xx, yy, zz, yz, xz and xy are 2.9373, 2.6723, 2.7377, 0.1078, 0.0001, 0.0001. With the light's pairs xx, yy, zz, yz, xz and xy as rows and the strains as columns, and averaged over the symmetry, p with the atoms held is:

```
 0.217   0.137   0.184   0.038   0.000   0.000
 0.187   0.068   0.156   0.070   0.000   0.000
 0.166   0.110   0.153   0.020   0.000   0.000
-0.001   0.034   0.006  -0.017   0.000   0.000
 0.000   0.000   0.000   0.000  -0.001   0.009
 0.000   0.000   0.000   0.000   0.000   0.016
```

The strain's forces shift the atoms by the inverse of the force constants times those forces, and the Raman tensors turn the shifts into a further change of ε∞, 4π/V times their product. That adds:

```
 0.030   0.064   0.051  -0.018   0.000   0.000
 0.043   0.096   0.054  -0.034   0.000   0.000
 0.027   0.070   0.040   0.001   0.000   0.000
 0.006  -0.020   0.010   0.007   0.000   0.000
 0.000   0.000   0.000   0.000  -0.001  -0.007
 0.000   0.000   0.000   0.000   0.000   0.014
```

So the whole tensor is:

```
 0.247   0.201   0.234   0.019   0.000   0.000
 0.230   0.164   0.211   0.036   0.000   0.000
 0.192   0.180   0.193   0.022   0.000   0.000
 0.005   0.014   0.016  -0.010   0.000   0.000
 0.000   0.000   0.000   0.000  -0.002   0.003
 0.000   0.000   0.000   0.000  -0.001   0.030
```

The strain xx was repeated from a mesh of 6×5×4, which returned these values of ε∞ for its two senses:

```
2.918362 2.658634 2.725175 0.106841 0.000065 0.000075
2.955650 2.685275 2.749951 0.108693 0.000080 0.000081
```

Its largest entry is p₁₁ = 0.247. The entries with the atoms held miss the crystal's symmetry by up to 0.0002, the tests of the frequencies move the ions' part by up to 0.0008, and the Raman tensors' error by up to 0.0165. That repeat moves its column by up to 0.0009. In quadrature, and rounded up, that is ±0.017. The cutoff and the size of the strains weren't tested.

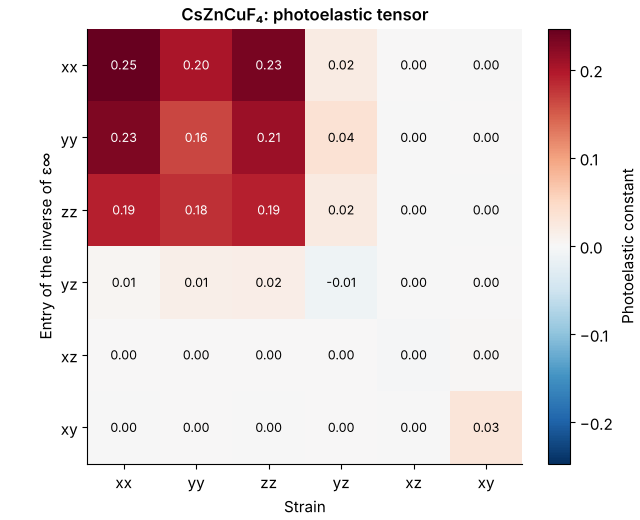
The photoelastic constants of polymorph S1 of CsZnCuF4, with the atoms free: the change of each entry of the inverse of ε∞ for each strain.

The same stresses and forces give the elastic constants in GPa, with the atoms free:

```
 63.2   31.7   24.7   -2.7    0.0    0.0
 31.7  103.0   42.4  -12.0    0.0    0.0
 24.7   42.4   74.1  -14.7    0.0    0.0
 -2.7  -12.0  -14.7   19.5    0.0    0.0
  0.0    0.0    0.0    0.0   12.4   -3.5
  0.0    0.0    0.0    0.0   -3.5    5.6
```

Their inverse gives the strains for a pressure of 1 GPa as -1.0535, -0.3615, -1.0146, -1.1331, 0.0005, 0.0001%. Through p, ε∞ then changes by 0.05109, 0.03989 and 0.03672 along x, y and z, and over 2n that is 0.01490, 0.01220 and 0.01110 in the index for each GPa.

Sound bends light in proportion to n⁶p²/ρv³. The density ρ is 4991 kg/m³, and the speed v of a compression along each axis, taken as √(C/ρ) with that axis's own constant, is 3558, 4542 and 3854 m/s. With the light's polarisation as rows and the sound's direction as columns, the figures in 10⁻¹⁵ s³/kg are:

```
6.86  2.19  4.86
4.50  1.10  2.96
3.38  1.42  2.67
```

That leaves out the coupling to shear waves along an axis of low symmetry.

The error bars are numerical, and rounded up. They leave out the functional's own error, which is usually the larger, and all effects of temperature.

```
Our DFT code, r²SCAN+rVV10, the stress and forces of a strained cell: 28 atoms (P2_1/m at rest), 6×5×4 k-points, 500 eV, 6 s (median of 12 runs) on one NVIDIA GB200 GPU
Our DFT code, r²SCAN, ε∞ of a strained cell: 28 atoms (P2_1/m at rest), 4×4×3 k-points, 500 eV, 68 s (median of 12 runs) on one NVIDIA GB200 GPU
Our DFT code, r²SCAN, ε∞ of a strained cell, from a finer mesh: 28 atoms (P2_1/m at rest), 6×5×4 k-points, 500 eV, 156 s (median of 2 runs) on one NVIDIA GB200 GPU
```
